# The vibrations of LuTiFeIrPt

LuTiFeIrPt is treated as an alloy, with no charges. These are the harmonic vibrations of its low states, in a learned interatomic potential.

## S1, at 0.0 meV/atom

Harmonic phonons, in a supercell of 60 atoms: the mean frequency is 4.54 THz and the highest 8.57 THz.
At Γ, in THz: 0.00 0.00 0.00 1.56 1.80 1.95 2.01 2.78 2.79 2.89 2.92 3.49 3.66 3.87 4.08 4.21 4.21 4.61 4.96 5.17 5.46 5.57 5.81 6.16 6.42 6.82 7.04 7.46 7.58 8.37
At the few wave vectors tested for instability, no mode lies below 0.3i THz.
The zero-point energy is 28.1 meV/atom. The vibrational free energy is -30.8 meV/atom at 300 K and -353.4 at 900 K, with entropies of 4.35 and 7.57 k per atom.

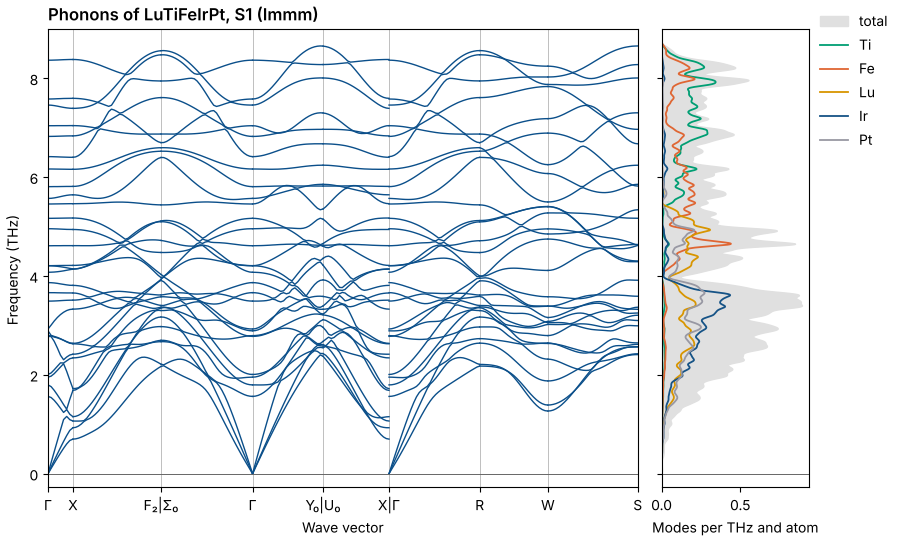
The phonon dispersion of S1, the lowest state, and its density of states by element, from finite displacements in a supercell of 480 atoms in the learned potential, with no splitting of longitudinal and transverse optical modes at Γ. No branch is imaginary. The top tenth of the frequency range, which ends near 8.7 THz, is 61% Ti and 35% Fe by kinetic energy, and the lowest 15% of the modes are 32% Pt, 31% Ir and 27% Lu.

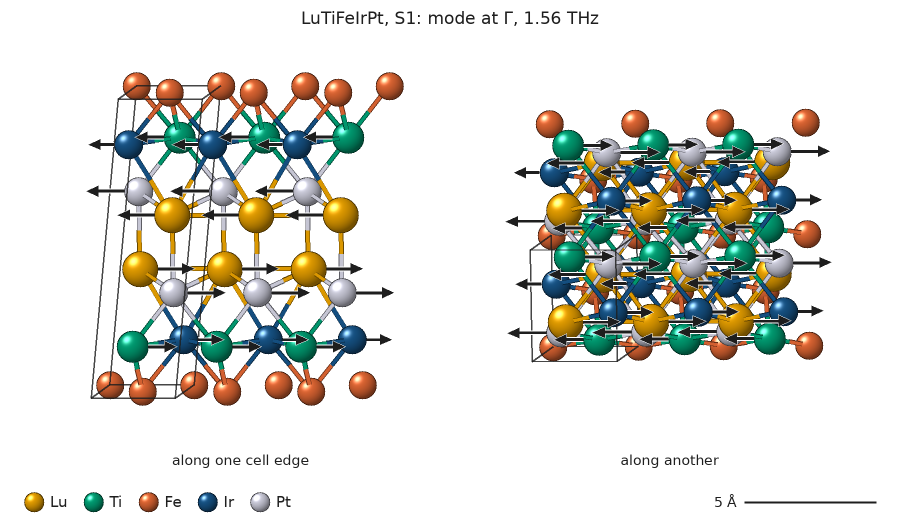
The lowest optical mode at Γ, in S1: 1.56 THz (52 cm⁻¹). By kinetic energy it is 42% Pt, 34% Lu and 18% Ir. The arrows give the atoms' displacements, much enlarged and seen along two edges of the cell. Those under 15% of the largest are left out.

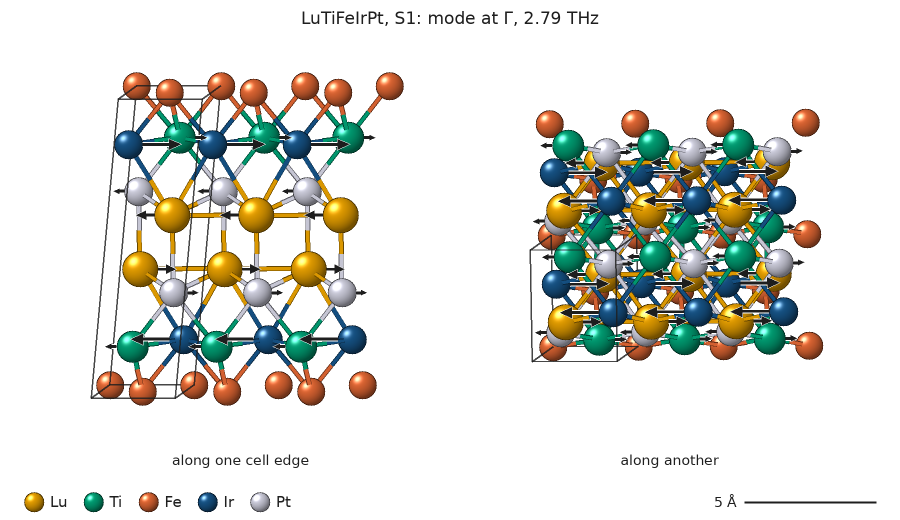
The mode at Γ in which Ir carries most of the motion, in S1: 2.79 THz (93 cm⁻¹). By kinetic energy it is 75% Ir and 16% Lu. The arrows give the atoms' displacements, much enlarged and seen along two edges of the cell. Those under 15% of the largest are left out.

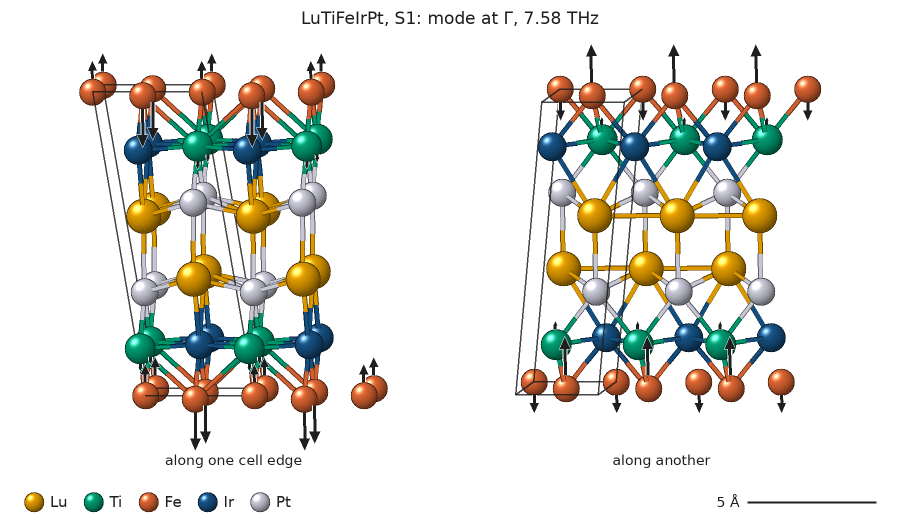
The mode at Γ in which Fe carries most of the motion, in S1: 7.58 THz (253 cm⁻¹). By kinetic energy it is 90% Fe. The arrows give the atoms' displacements, much enlarged and seen along two edges of the cell. Those under 15% of the largest are left out.

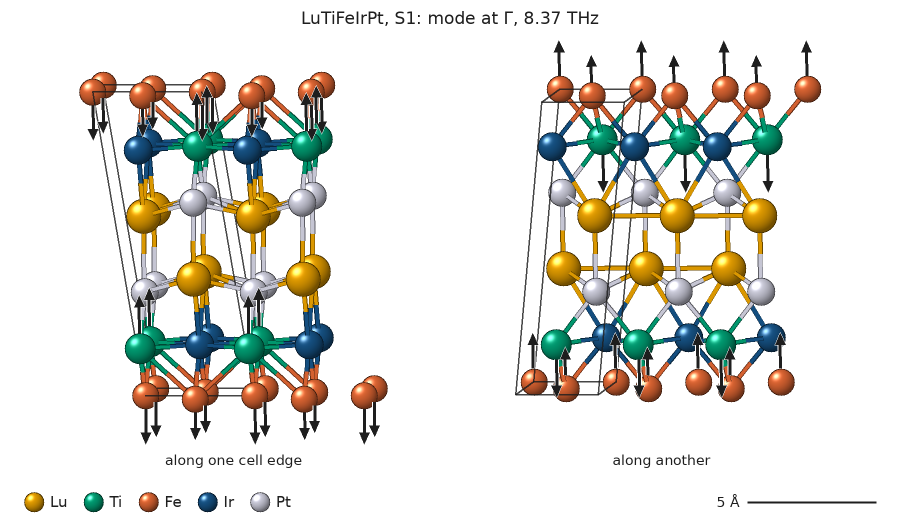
The highest mode at Γ, in S1: 8.37 THz (279 cm⁻¹). By kinetic energy it is 53% Ti and 43% Fe. The arrows give the atoms' displacements, much enlarged and seen along two edges of the cell. Those under 15% of the largest are left out.

## S43, at +9.5 meV/atom

Harmonic phonons, in a supercell of 40 atoms: the mean frequency is 4.61 THz and the highest 11.15 THz.
At the few wave vectors tested for instability, no mode lies below 0.3i THz.
The zero-point energy is 28.6 meV/atom. The vibrational free energy is -31.9 meV/atom at 300 K and -357.1 at 900 K, with entropies of 4.40 and 7.62 k per atom.

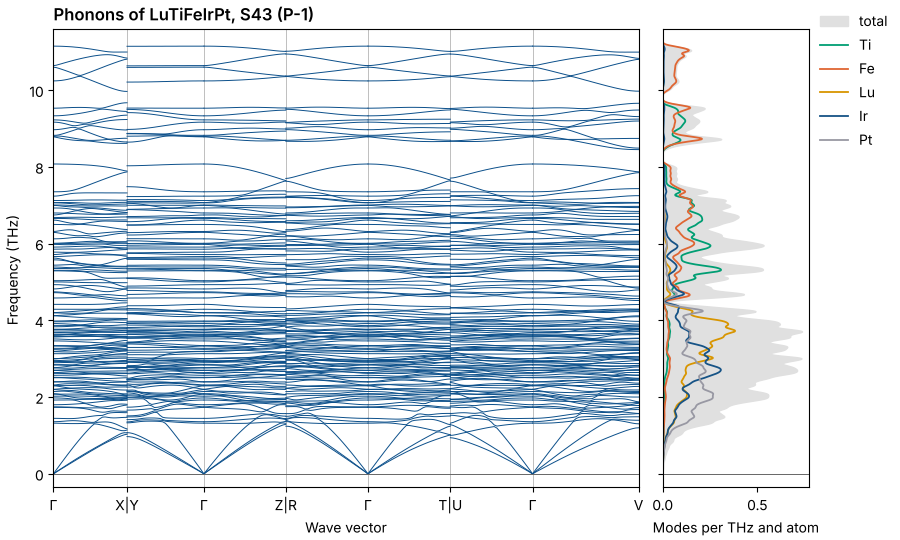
The phonon dispersion of S43, at +9.5 meV/atom, and its density of states by element, from finite displacements in a supercell of 1280 atoms in the learned potential, with no splitting of longitudinal and transverse optical modes at Γ. No branch is imaginary. The top tenth of the frequency range, which ends near 11.2 THz, is 91% Fe by kinetic energy, and the lowest 15% of the modes are 48% Pt, 24% Ir and 23% Lu.

## S165, at +16.8 meV/atom

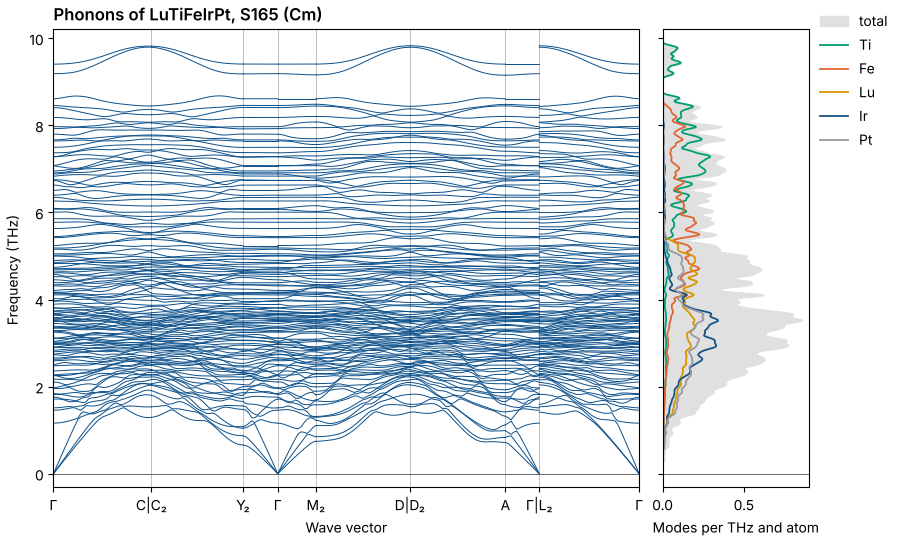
The phonon dispersion of S165, at +16.8 meV/atom, and its density of states by element, from finite displacements in a supercell of 640 atoms in the learned potential, with no splitting of longitudinal and transverse optical modes at Γ. No branch is imaginary. The top tenth of the frequency range, which ends near 9.8 THz, is 96% Ti by kinetic energy, and the lowest 15% of the modes are 36% Pt, 28% Lu and 27% Ir.
